# Absorption with the atoms in motion: Zn3BP3O12, polymorph S1

The nominal charges in Zn3BP3O12 are Zn +2, B +3, P +5 and O -2.

## Absorption with the atoms in motion, of Zn3BP3O12 in polymorph S1

Structure: S1 (Cc), 38 atoms

Displacing a supercell's atoms lets light drive transitions that the static crystal forbids, by momentum or by symmetry, and it shifts and smears the allowed ones. So the independent-particle spectrum of the main supercell of 114 atoms, from the calculation of the gap against temperature, is compared at rest and as displaced for 300 K. Each is VASP's, in r²SCAN+rVV10 at the held density, on a 3×3×3 mesh of 14 distinct wave vectors, with Gaussians of 0.1 eV. It is used up to 8.66 eV, within which the empty bands cover every transition. The density comes from one wave vector and the mesh need not have the crystal's symmetry, so directions that should be alike can differ a little.

### At rest

The least gap on the mesh is 4.6642 eV. VASP printed these diagonal components:

```
  frequency dependent IMAGINARY DIELECTRIC FUNCTION (independent particle, no local field effects) density-density
     E(ev)      X         Y         Z
    4.000000    0.000000    0.000000    0.000000
    4.100000    0.000000    0.000000    0.000000
    4.200000    0.000000    0.000000    0.000000
    4.300000    0.000000    0.000000    0.000000
    4.400000    0.000000    0.000000    0.000000
    4.500000    0.000000    0.000000    0.000000
    4.600000    0.000004    0.000000    0.000000
    4.700000    0.000125    0.000003    0.000039
    4.800000    0.000584    0.000239    0.000874
    4.900000    0.000538    0.003279    0.003237
    5.000000    0.002219    0.011080    0.005580
    5.100000    0.009271    0.022499    0.008881
    5.200000    0.013889    0.032664    0.017738
    5.300000    0.021553    0.054672    0.038395
    5.400000    0.034486    0.087241    0.049802
    5.500000    0.037299    0.130764    0.076203
    5.600000    0.075594    0.132956    0.118207
    5.700000    0.132578    0.149636    0.115383
    5.800000    0.229234    0.292433    0.184074
    5.900000    0.210294    0.293208    0.338779
    6.000000    0.257013    0.361419    0.351936
    6.100000    0.405690    0.569094    0.348548
    6.200000    0.652385    0.712150    0.564922
    6.300000    0.695656    0.776962    0.718464
    6.400000    0.589030    0.668082    0.684589
    6.500000    0.653855    0.778792    0.683514
    6.600000    0.746927    0.879318    0.734415
    6.700000    0.819691    1.082668    0.869188
    6.800000    0.976237    1.194718    1.050438
    6.900000    1.008681    1.203363    1.086409
    7.000000    1.024910    1.289181    1.015879
    7.100000    1.037985    1.242187    1.123856
    7.200000    1.202476    1.091960    1.417912
    7.300000    1.198939    1.027195    1.519577
    7.400000    1.102957    1.027329    1.579316
    7.500000    1.117741    1.006427    1.473179
    7.600000    1.174890    1.048586    1.388139
    7.700000    1.194106    1.003473    1.275177
    7.800000    1.191370    1.017194    1.118044
    7.900000    1.162021    1.130007    1.134067
    8.000000    1.192874    1.106164    1.183979
    8.100000    1.158376    1.017401    1.178473
    8.200000    1.132916    1.085499    1.032991
    8.300000    1.139746    1.118013    0.922371
    8.400000    1.055496    1.051874    0.872708
    8.500000    1.057186    1.073647    0.922349
    8.600000    1.092750    1.077512    0.937984
```

### At 300 K, pattern 1, forward

The least gap on the mesh is 4.1508 eV. VASP printed these diagonal components:

```
  frequency dependent IMAGINARY DIELECTRIC FUNCTION (independent particle, no local field effects) density-density
     E(ev)      X         Y         Z
    4.000000    0.000058    0.000008    0.000049
    4.100000    0.000501    0.000126    0.000582
    4.200000    0.000612    0.001059    0.001955
    4.300000    0.000602    0.002954    0.003175
    4.400000    0.003837    0.005101    0.006357
    4.500000    0.008495    0.012189    0.015456
    4.600000    0.007157    0.018803    0.020960
    4.700000    0.009458    0.025069    0.023771
    4.800000    0.021425    0.043916    0.036488
    4.900000    0.027132    0.057320    0.045912
    5.000000    0.033644    0.070388    0.057748
    5.100000    0.050476    0.094994    0.090136
    5.200000    0.070236    0.131992    0.118530
    5.300000    0.084603    0.159895    0.142001
    5.400000    0.114070    0.181974    0.175746
    5.500000    0.153817    0.229992    0.228765
    5.600000    0.207014    0.293863    0.302880
    5.700000    0.291423    0.367565    0.339638
    5.800000    0.340969    0.459544    0.374650
    5.900000    0.397762    0.485579    0.461720
    6.000000    0.483363    0.528802    0.548079
    6.100000    0.596323    0.634106    0.628758
    6.200000    0.675148    0.743152    0.657273
    6.300000    0.702403    0.756137    0.707619
    6.400000    0.788188    0.793050    0.782879
    6.500000    0.853377    0.855659    0.871587
    6.600000    0.891570    0.946961    0.953178
    6.700000    0.896340    1.016987    1.010061
    6.800000    0.941517    1.047231    1.134587
    6.900000    1.023837    1.108948    1.212560
    7.000000    1.042426    1.142930    1.313604
    7.100000    1.110190    1.153831    1.393717
    7.200000    1.146677    1.138000    1.428288
    7.300000    1.193826    1.110578    1.385877
    7.400000    1.240595    1.130197    1.314837
    7.500000    1.246315    1.110929    1.289592
    7.600000    1.259907    1.151751    1.223429
    7.700000    1.290518    1.154764    1.171789
    7.800000    1.301557    1.151600    1.170085
    7.900000    1.292217    1.169343    1.151585
    8.000000    1.299397    1.137548    1.136581
    8.100000    1.320913    1.186751    1.173814
    8.200000    1.328332    1.293157    1.196182
    8.300000    1.349585    1.384332    1.199994
    8.400000    1.390583    1.424931    1.229147
    8.500000    1.424080    1.494381    1.266347
    8.600000    1.511805    1.577388    1.336039
```

### At 300 K, pattern 1, reversed

The least gap on the mesh is 4.2685 eV. VASP printed these diagonal components:

```
  frequency dependent IMAGINARY DIELECTRIC FUNCTION (independent particle, no local field effects) density-density
     E(ev)      X         Y         Z
    4.000000    0.000000    0.000000    0.000000
    4.100000    0.000009    0.000035    0.000004
    4.200000    0.000169    0.000654    0.000125
    4.300000    0.000510    0.002328    0.001140
    4.400000    0.000689    0.003058    0.003141
    4.500000    0.003042    0.006932    0.004314
    4.600000    0.007122    0.017956    0.011071
    4.700000    0.012162    0.023788    0.022033
    4.800000    0.024753    0.030762    0.031244
    4.900000    0.034340    0.046721    0.036925
    5.000000    0.049163    0.063062    0.042645
    5.100000    0.080652    0.097557    0.063944
    5.200000    0.102370    0.160705    0.094446
    5.300000    0.129008    0.209415    0.123918
    5.400000    0.168358    0.227541    0.157901
    5.500000    0.213493    0.292590    0.238859
    5.600000    0.267693    0.352122    0.329098
    5.700000    0.348527    0.433030    0.380368
    5.800000    0.453082    0.588617    0.485560
    5.900000    0.581355    0.697750    0.610056
    6.000000    0.639141    0.740416    0.625122
    6.100000    0.743290    0.759012    0.688102
    6.200000    0.725855    0.847107    0.746798
    6.300000    0.689787    0.925370    0.787432
    6.400000    0.766861    1.030400    0.851402
    6.500000    0.844986    1.117865    0.964658
    6.600000    0.884596    1.168494    1.022960
    6.700000    0.947721    1.136961    1.054355
    6.800000    0.989011    1.092185    1.059538
    6.900000    0.986662    1.052390    1.084775
    7.000000    1.012567    1.013805    1.109326
    7.100000    1.016814    1.006281    1.124960
    7.200000    1.036586    1.052183    1.210437
    7.300000    1.126145    1.063146    1.262687
    7.400000    1.092901    1.106501    1.302835
    7.500000    1.076068    1.121627    1.278035
    7.600000    1.087750    1.159079    1.219035
    7.700000    1.094130    1.154572    1.140572
    7.800000    1.111051    1.118897    1.091590
    7.900000    1.129629    1.157452    1.097667
    8.000000    1.182372    1.221055    1.106254
    8.100000    1.164937    1.252791    1.085980
    8.200000    1.170684    1.321874    1.045125
    8.300000    1.203884    1.351853    1.060329
    8.400000    1.186064    1.359112    1.101545
    8.500000    1.264937    1.402336    1.228929
    8.600000    1.362550    1.479587    1.317115
```

### At 300 K, pattern 2, forward

The least gap on the mesh is 4.1085 eV. VASP printed these diagonal components:

```
  frequency dependent IMAGINARY DIELECTRIC FUNCTION (independent particle, no local field effects) density-density
     E(ev)      X         Y         Z
    4.000000    0.000170    0.000038    0.000158
    4.100000    0.001352    0.000655    0.000969
    4.200000    0.002038    0.001930    0.001705
    4.300000    0.001894    0.002474    0.001933
    4.400000    0.007780    0.005975    0.007340
    4.500000    0.017209    0.013140    0.014351
    4.600000    0.015798    0.019619    0.013635
    4.700000    0.020153    0.025436    0.012963
    4.800000    0.029190    0.032946    0.021996
    4.900000    0.036278    0.052005    0.042602
    5.000000    0.056371    0.074872    0.057709
    5.100000    0.068241    0.088546    0.073206
    5.200000    0.086872    0.107878    0.114374
    5.300000    0.115287    0.149326    0.140909
    5.400000    0.154694    0.195377    0.159208
    5.500000    0.209699    0.250824    0.218891
    5.600000    0.274697    0.319130    0.268341
    5.700000    0.301736    0.433186    0.311946
    5.800000    0.359460    0.520836    0.372157
    5.900000    0.414690    0.582600    0.457601
    6.000000    0.479207    0.618822    0.534980
    6.100000    0.582778    0.703441    0.649502
    6.200000    0.680605    0.762356    0.743162
    6.300000    0.785748    0.793128    0.774863
    6.400000    0.812356    0.845770    0.839136
    6.500000    0.816304    0.932377    0.917718
    6.600000    0.885460    0.980354    1.008473
    6.700000    0.929203    1.056575    1.036311
    6.800000    0.957559    1.091018    1.039852
    6.900000    1.030541    1.052918    1.075033
    7.000000    1.083215    1.065941    1.103491
    7.100000    1.067417    1.139436    1.185068
    7.200000    1.070312    1.174163    1.185362
    7.300000    1.139467    1.207891    1.153324
    7.400000    1.192417    1.197984    1.137026
    7.500000    1.176962    1.145539    1.189276
    7.600000    1.175571    1.112369    1.208536
    7.700000    1.177352    1.115664    1.195985
    7.800000    1.170475    1.150899    1.187727
    7.900000    1.187576    1.191219    1.155517
    8.000000    1.216663    1.177782    1.155734
    8.100000    1.286958    1.225072    1.175134
    8.200000    1.400762    1.293633    1.183953
    8.300000    1.466254    1.400785    1.206766
    8.400000    1.495428    1.482550    1.229119
    8.500000    1.587698    1.557429    1.289144
    8.600000    1.678646    1.577747    1.410851
```

### At 300 K, pattern 2, reversed

The least gap on the mesh is 4.1369 eV. VASP printed these diagonal components:

```
  frequency dependent IMAGINARY DIELECTRIC FUNCTION (independent particle, no local field effects) density-density
     E(ev)      X         Y         Z
    4.000000    0.000051    0.000019    0.000009
    4.100000    0.000407    0.000237    0.000121
    4.200000    0.001122    0.001007    0.000255
    4.300000    0.004330    0.003823    0.000464
    4.400000    0.007517    0.008054    0.002254
    4.500000    0.015218    0.017312    0.005727
    4.600000    0.029199    0.038116    0.008674
    4.700000    0.040063    0.050079    0.016249
    4.800000    0.051399    0.070913    0.030855
    4.900000    0.062757    0.100322    0.045845
    5.000000    0.085729    0.101691    0.063612
    5.100000    0.105483    0.108333    0.095970
    5.200000    0.130010    0.137186    0.127143
    5.300000    0.191952    0.197868    0.161579
    5.400000    0.229951    0.256315    0.232767
    5.500000    0.266290    0.292330    0.271430
    5.600000    0.326452    0.355877    0.290371
    5.700000    0.335104    0.429291    0.333889
    5.800000    0.354671    0.549431    0.424479
    5.900000    0.441805    0.685422    0.519300
    6.000000    0.491209    0.769209    0.534612
    6.100000    0.537467    0.819116    0.613891
    6.200000    0.590839    0.834842    0.683913
    6.300000    0.660168    0.828178    0.681566
    6.400000    0.705948    0.892327    0.744052
    6.500000    0.833475    0.978619    0.917452
    6.600000    0.908211    1.142938    1.035604
    6.700000    0.942314    1.152313    1.027824
    6.800000    1.002739    1.112923    1.032246
    6.900000    1.035713    1.165925    1.128733
    7.000000    1.054618    1.199217    1.216767
    7.100000    1.111340    1.168934    1.311715
    7.200000    1.138025    1.174525    1.351002
    7.300000    1.158618    1.143356    1.315737
    7.400000    1.152842    1.150746    1.308073
    7.500000    1.118129    1.138793    1.312465
    7.600000    1.077759    1.075250    1.314730
    7.700000    1.093064    1.066745    1.269044
    7.800000    1.141576    1.040513    1.220346
    7.900000    1.205682    1.054602    1.128893
    8.000000    1.230684    1.060678    1.113397
    8.100000    1.176016    1.044727    1.072907
    8.200000    1.143853    1.059435    1.054700
    8.300000    1.140840    1.096423    1.043804
    8.400000    1.156187    1.193292    1.070311
    8.500000    1.203994    1.313164    1.123048
    8.600000    1.286355    1.387245    1.135703
```

### The onset and the weight

VASP's data file has the same curves more finely. Averaged over the three directions, over steps of 0.02 eV, and over each pair of arrangements, they are:

```
E (eV), at rest, pattern 1, pattern 2
4.00 0.0000 0.0000 0.0001
4.02 0.0000 0.0000 0.0001
4.04 0.0000 0.0001 0.0002
4.06 0.0000 0.0001 0.0003
4.08 0.0000 0.0001 0.0005
4.10 0.0000 0.0002 0.0006
4.12 0.0000 0.0003 0.0008
4.14 0.0000 0.0004 0.0010
4.16 0.0000 0.0005 0.0011
4.18 0.0000 0.0006 0.0012
4.20 0.0000 0.0008 0.0014
4.22 0.0000 0.0009 0.0015
4.24 0.0000 0.0011 0.0016
4.26 0.0000 0.0014 0.0018
4.28 0.0000 0.0016 0.0021
4.30 0.0000 0.0018 0.0025
4.32 0.0000 0.0020 0.0030
4.34 0.0000 0.0023 0.0037
4.36 0.0000 0.0027 0.0045
4.38 0.0000 0.0031 0.0054
4.40 0.0000 0.0037 0.0065
4.42 0.0000 0.0044 0.0078
4.44 0.0000 0.0053 0.0092
4.46 0.0000 0.0062 0.0107
4.48 0.0000 0.0073 0.0123
4.50 0.0000 0.0084 0.0138
4.52 0.0000 0.0096 0.0153
4.54 0.0000 0.0107 0.0168
4.56 0.0000 0.0118 0.0182
4.58 0.0000 0.0129 0.0195
4.60 0.0000 0.0138 0.0208
4.62 0.0000 0.0148 0.0221
4.64 0.0000 0.0157 0.0233
4.66 0.0000 0.0167 0.0246
4.68 0.0000 0.0179 0.0260
4.70 0.0000 0.0194 0.0275
4.72 0.0001 0.0213 0.0293
4.74 0.0002 0.0235 0.0314
4.76 0.0003 0.0261 0.0339
4.78 0.0004 0.0288 0.0366
4.80 0.0006 0.0314 0.0396
4.82 0.0008 0.0339 0.0428
4.84 0.0011 0.0362 0.0461
4.86 0.0014 0.0381 0.0495
4.88 0.0019 0.0398 0.0531
4.90 0.0023 0.0414 0.0566
4.92 0.0029 0.0430 0.0602
4.94 0.0036 0.0447 0.0636
4.96 0.0044 0.0468 0.0670
4.98 0.0052 0.0495 0.0702
5.00 0.0063 0.0528 0.0733
5.02 0.0076 0.0569 0.0764
5.04 0.0089 0.0617 0.0796
5.06 0.0105 0.0672 0.0828
5.08 0.0120 0.0733 0.0863
5.10 0.0135 0.0796 0.0900
5.12 0.0150 0.0862 0.0941
5.14 0.0164 0.0930 0.0988
5.16 0.0178 0.0997 0.1042
5.18 0.0195 0.1065 0.1103
5.20 0.0215 0.1130 0.1173
5.22 0.0240 0.1193 0.1250
5.24 0.0270 0.1253 0.1333
5.26 0.0305 0.1309 0.1420
5.28 0.0343 0.1363 0.1507
5.30 0.0382 0.1415 0.1595
5.32 0.0421 0.1467 0.1682
5.34 0.0459 0.1521 0.1771
5.36 0.0496 0.1578 0.1861
5.38 0.0534 0.1640 0.1953
5.40 0.0572 0.1710 0.2047
5.42 0.0612 0.1792 0.2142
5.44 0.0654 0.1888 0.2237
5.46 0.0701 0.2001 0.2330
5.48 0.0754 0.2127 0.2422
5.50 0.0815 0.2263 0.2516
5.52 0.0880 0.2403 0.2614
5.54 0.0946 0.2542 0.2718
5.56 0.1006 0.2675 0.2828
5.58 0.1054 0.2800 0.2942
5.60 0.1088 0.2921 0.3058
5.62 0.1110 0.3041 0.3170
5.64 0.1130 0.3166 0.3277
5.66 0.1162 0.3300 0.3379
5.68 0.1223 0.3445 0.3476
5.70 0.1329 0.3602 0.3576
5.72 0.1483 0.3768 0.3684
5.74 0.1682 0.3943 0.3808
5.76 0.1908 0.4125 0.3952
5.78 0.2139 0.4312 0.4119
5.80 0.2350 0.4504 0.4302
5.82 0.2523 0.4698 0.4496
5.84 0.2649 0.4890 0.4688
5.86 0.2730 0.5073 0.4868
5.88 0.2777 0.5241 0.5029
5.90 0.2808 0.5389 0.5168
5.92 0.2840 0.5516 0.5285
5.94 0.2890 0.5626 0.5389
5.96 0.2970 0.5726 0.5489
5.98 0.3086 0.5829 0.5595
6.00 0.3237 0.5943 0.5715
6.02 0.3418 0.6075 0.5852
6.04 0.3627 0.6226 0.6007
6.06 0.3860 0.6394 0.6173
6.08 0.4120 0.6572 0.6343
6.10 0.4413 0.6749 0.6510
6.12 0.4747 0.6914 0.6668
6.14 0.5123 0.7059 0.6812
6.16 0.5540 0.7176 0.6943
6.18 0.5985 0.7263 0.7058
6.20 0.6429 0.7325 0.7159
6.22 0.6834 0.7369 0.7247
6.24 0.7153 0.7409 0.7324
6.26 0.7344 0.7458 0.7396
6.28 0.7389 0.7525 0.7466
6.30 0.7298 0.7616 0.7540
6.32 0.7110 0.7731 0.7622
6.34 0.6886 0.7868 0.7714
6.36 0.6681 0.8021 0.7817
6.38 0.6538 0.8185 0.7934
6.40 0.6478 0.8355 0.8067
6.42 0.6499 0.8527 0.8218
6.44 0.6588 0.8698 0.8389
6.46 0.6723 0.8864 0.8578
6.48 0.6884 0.9025 0.8781
6.50 0.7054 0.9180 0.8993
6.52 0.7223 0.9325 0.9207
6.54 0.7386 0.9459 0.9414
6.56 0.7543 0.9581 0.9609
6.58 0.7701 0.9687 0.9784
6.60 0.7870 0.9779 0.9933
6.62 0.8066 0.9857 1.0052
6.64 0.8300 0.9925 1.0137
6.66 0.8578 0.9987 1.0193
6.68 0.8895 1.0045 1.0224
6.70 0.9239 1.0104 1.0241
6.72 0.9592 1.0165 1.0252
6.74 0.9935 1.0228 1.0268
6.76 1.0250 1.0296 1.0295
6.78 1.0520 1.0366 1.0337
6.80 1.0734 1.0440 1.0395
6.82 1.0885 1.0515 1.0468
6.84 1.0973 1.0588 1.0551
6.86 1.1009 1.0658 1.0640
6.88 1.1009 1.0722 1.0729
6.90 1.0995 1.0782 1.0814
6.92 1.0986 1.0838 1.0894
6.94 1.0995 1.0893 1.0970
6.96 1.1021 1.0947 1.1044
6.98 1.1060 1.1002 1.1122
7.00 1.1099 1.1058 1.1206
7.02 1.1130 1.1113 1.1295
7.04 1.1154 1.1169 1.1387
7.06 1.1184 1.1225 1.1479
7.08 1.1242 1.1282 1.1564
7.10 1.1351 1.1343 1.1639
7.12 1.1521 1.1408 1.1701
7.14 1.1742 1.1478 1.1750
7.16 1.1982 1.1549 1.1784
7.18 1.2204 1.1620 1.1807
7.20 1.2370 1.1686 1.1822
7.22 1.2467 1.1746 1.1831
7.24 1.2502 1.1798 1.1838
7.26 1.2501 1.1840 1.1845
7.28 1.2490 1.1875 1.1854
7.30 1.2486 1.1903 1.1864
7.32 1.2490 1.1928 1.1875
7.34 1.2491 1.1948 1.1884
7.36 1.2475 1.1964 1.1892
7.38 1.2432 1.1976 1.1897
7.40 1.2364 1.1979 1.1898
7.42 1.2279 1.1973 1.1895
7.44 1.2189 1.1956 1.1885
7.46 1.2106 1.1930 1.1866
7.48 1.2039 1.1900 1.1838
7.50 1.1992 1.1871 1.1802
7.52 1.1969 1.1850 1.1760
7.54 1.1968 1.1838 1.1716
7.56 1.1985 1.1834 1.1675
7.58 1.2013 1.1836 1.1639
7.60 1.2037 1.1834 1.1607
7.62 1.2039 1.1824 1.1581
7.64 1.1997 1.1801 1.1559
7.66 1.1903 1.1766 1.1543
7.68 1.1756 1.1723 1.1534
7.70 1.1576 1.1678 1.1530
7.72 1.1391 1.1637 1.1530
7.74 1.1233 1.1606 1.1530
7.76 1.1127 1.1586 1.1528
7.78 1.1081 1.1576 1.1524
7.80 1.1091 1.1575 1.1519
7.82 1.1141 1.1582 1.1515
7.84 1.1212 1.1595 1.1515
7.86 1.1288 1.1613 1.1520
7.88 1.1358 1.1637 1.1528
7.90 1.1420 1.1663 1.1539
7.92 1.1474 1.1692 1.1551
7.94 1.1521 1.1721 1.1563
7.96 1.1563 1.1750 1.1574
7.98 1.1595 1.1778 1.1584
8.00 1.1608 1.1805 1.1591
8.02 1.1592 1.1833 1.1597
8.04 1.1539 1.1863 1.1601
8.06 1.1446 1.1896 1.1607
8.08 1.1321 1.1934 1.1617
8.10 1.1181 1.1976 1.1635
8.12 1.1047 1.2023 1.1665
8.14 1.0939 1.2075 1.1707
8.16 1.0869 1.2131 1.1761
8.18 1.0839 1.2193 1.1825
8.20 1.0839 1.2259 1.1894
8.22 1.0849 1.2328 1.1967
8.24 1.0846 1.2399 1.2041
8.26 1.0810 1.2467 1.2114
8.28 1.0728 1.2529 1.2186
8.30 1.0598 1.2583 1.2258
8.32 1.0434 1.2628 1.2332
8.34 1.0260 1.2668 1.2410
8.36 1.0104 1.2708 1.2498
8.38 0.9992 1.2756 1.2598
8.40 0.9937 1.2820 1.2712
8.42 0.9937 1.2906 1.2843
8.44 0.9978 1.3015 1.2986
8.46 1.0042 1.3148 1.3139
8.48 1.0112 1.3301 1.3298
8.50 1.0176 1.3469 1.3457
8.52 1.0231 1.3644 1.3612
8.54 1.0276 1.3821 1.3759
8.56 1.0312 1.3992 1.3894
8.58 1.0340 1.4155 1.4017
8.60 1.0361 1.4307 1.4127
8.62 1.0377 1.4452 1.4226
8.64 1.0397 1.4593 1.4320
```

Each is summed from zero, a row standing for 0.01 eV on either side, and the table gives the photon energy by which the area reaches each value. Areas are used since the mesh leaves spikes in the curve itself.

| Area under ε₂ from zero (eV) | Reached at rest by (eV) | At 300 K, pattern 1 (eV) | At 300 K, pattern 2 (eV) | Shift (meV) |
| --- | --- | --- | --- | --- |
| 0.01 | 5.383 | 4.901 | 4.820 | −522 ± 40 |
| 0.03 | 5.623 | 5.194 | 5.115 | −469 ± 39 |
| 0.1 | 5.957 | 5.584 | 5.525 | −402 ± 29 |
| 0.3 | 6.334 | 6.027 | 6.008 | −316 ± 10 |
| 1 | 7.098 | 6.841 | 6.837 | −259 ± 2 |

The area in each window, in eV, shows how the motion changes the absorption there.

| Window (eV) | At rest | At 300 K |
| --- | --- | --- |
| 4.0 to 4.5 | 0.0000 | 0.0014 ± 0.0004 |
| 4.5 to 5.0 | 0.0006 | 0.0162 ± 0.0026 |
| 5.0 to 5.5 | 0.0172 | 0.0686 ± 0.0045 |
| 5.5 to 6.0 | 0.0956 | 0.2037 ± 0.0016 |
| 6.0 to 6.5 | 0.2976 | 0.3709 ± 0.0050 |
| 6.5 to 7.0 | 0.4797 | 0.5140 ± 0.0014 |
| 7.0 to 7.5 | 0.6015 | 0.5859 ± 0.0018 |
| 7.5 to 8.0 | 0.5791 | 0.5822 ± 0.0035 |
| 8.0 to 8.5 | 0.5343 | 0.6159 ± 0.0063 |

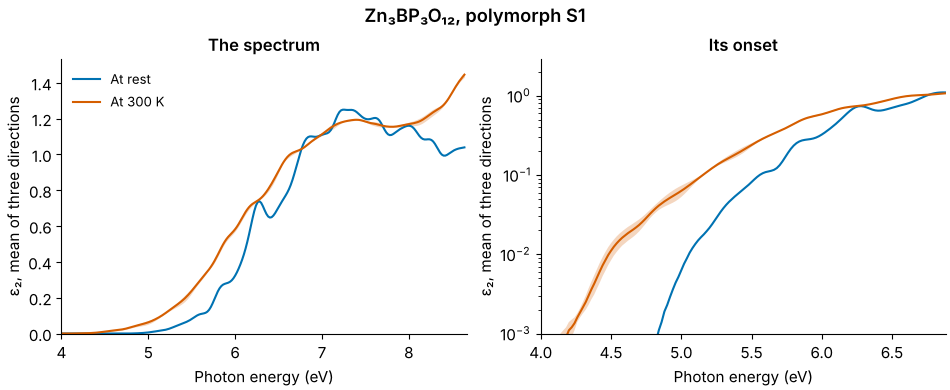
The imaginary part of the permittivity in a supercell of 114 atoms, at rest and displaced as at 300 K, on a linear and a logarithmic scale. The shading spans the two pairs of arrangements. Both curves have the same Gaussian smearing of 0.1 eV.

### Limits

The mesh's least gap at rest is 4.66 eV, against 4.66 eV at the wave vectors where the gap's shift is followed. A mesh this coarse can leave false peaks in either curve, and no finer one was tried.

The smallest areas can follow the smearing's tail and each arrangement's outermost levels, whose least gaps on the mesh are 4.15, 4.27, 4.11 and 4.14 eV. Those depend on the supercell's size, so these shifts aren't the gap's.

Electrons and holes don't interact, the gap is that of r²SCAN+rVV10, and spin–orbit coupling, thermal expansion and polar waves longer than the supercell are left out.

The bars are half the difference between two pairs of arrangements, and at least one in the last digit. They cover sampling alone, and two pairs can agree by chance.

The displacements are those of PET-MAD's harmonic phonons, and DFT's restoring work on them is 1.05 times the harmonic one.

### Wall time and hardware

VASP, r²SCAN+rVV10, self-consistent density and optical spectrum of a supercell of 114 atoms: 76 min of wall time in one run, on 60 virtual x86-64 CPUs of shared hosts, with one rank on each or on every other one
VASP, r²SCAN+rVV10, self-consistent density and optical spectrum of a supercell of 114 atoms: a median of 70 min of wall time each (63 to 75 over 4 runs, to the nearest minute), on 16 virtual x86-64 CPUs of shared hosts
